# Inelastic neutron scattering: Th4Sc2Pd2O13, polymorph F3

The nominal charges in Th4Sc2Pd2O13 are Th +4, Sc +3, Pd +2 and O -2.

The potential here is PET-OMat (pet-omat-s v1.0.0), an open one that learned PBE and covers these elements. It has no spin–orbit coupling, and no bar covers that. Th is given a mass of 232.04, and the heat and damage of radioactive decay are left out.

A neutron that creates a phonon loses that phonon's energy, so the scattering at each momentum transfer Q maps the spectrum. For one mode of angular frequency ω and eigenvector e, the strength is |Σ b·exp(−Q·U·Q/2)·(Q·e)/√m|²·(n + 1)·ħ/(2ω). Σ runs over the primitive cell's N atoms, b is the natural element's coherent scattering length in pymatgen's table, U the atom's mean square displacement, m its mass and n the mode's occupation. The dynamical matrix is taken at Q with the atoms' positions in its phases, so e already holds the phase factor through which the atoms interfere. S(Q, E) is the sum of the strengths in an energy bin, averaged over the directions of Q, and divided by N and by the bin's width. Modes under 0.1 THz are left out.

Polymorph F3's values are those of ordering F3-1 (C2, 21 atoms) alone. It stands for 100% of the weight at 300 K, which is its own and that of any other orderings that weren't calculated and are assigned to it. It is periodic, so disorder among the sites isn't included.

## Polymorph F3

The phonons are PET-OMat's, from a supercell of 357 atoms. In each of 40 shells of Q, 0.25 1/Å thick, 100 vectors were drawn at random. The table gives S(Q, E) in thousandths of fm² per meV and atom, averaged over ranges of Q in 1/Å. Empty rows are skipped. Below the optical modes the scattering comes from few of the vectors, and is the least sure. Warming fills the low modes, but its thermal factor also weakens every one-phonon line, so the warm spectrum can lie under the cold one at high energies.

| Energy (meV) | 20 K, Q 0 to 2 | 20 K, Q 2 to 4 | 20 K, Q 4 to 6 | 20 K, Q 6 to 8 | 20 K, Q 8 to 10 | 300 K, Q 2 to 10 |
| --- | --- | --- | --- | --- | --- | --- |
| 0.0 to 2.0 | 0.2 | 4.0 | 7.7 | 21.0 | 10.8 | 96.1 |
| 2.0 to 4.1 | 0.3 | 5.8 | 15.6 | 24.5 | 49.3 | 145.4 |
| 4.1 to 6.1 | 0.6 | 12.8 | 22.0 | 40.2 | 70.4 | 157.9 |
| 6.1 to 8.2 | 1.0 | 13.9 | 34.5 | 59.4 | 106.8 | 178.8 |
| 8.2 to 10.2 | 2.2 | 24.5 | 57.4 | 121.6 | 181.4 | 260.4 |
| 10.2 to 12.3 | 2.2 | 23.3 | 57.6 | 106.5 | 166.1 | 207.1 |
| 12.3 to 14.3 | 2.4 | 27.5 | 63.9 | 123.2 | 197.1 | 210.2 |
| 14.3 to 16.3 | 1.5 | 17.1 | 36.3 | 77.9 | 126.8 | 118.9 |
| 16.3 to 18.4 | 1.5 | 16.9 | 38.1 | 78.0 | 106.3 | 101.1 |
| 18.4 to 20.4 | 2.3 | 20.2 | 48.8 | 97.6 | 146.1 | 121.3 |
| 20.4 to 22.5 | 1.2 | 9.6 | 22.2 | 45.6 | 70.1 | 53.8 |
| 22.5 to 24.5 | 1.8 | 15.5 | 38.1 | 78.3 | 115.4 | 83.4 |
| 24.5 to 26.6 | 1.9 | 12.6 | 35.8 | 68.5 | 109.0 | 73.5 |
| 26.6 to 28.6 | 2.9 | 27.5 | 66.0 | 126.1 | 184.0 | 126.8 |
| 28.6 to 30.6 | 1.3 | 17.1 | 41.4 | 76.5 | 126.4 | 77.8 |
| 30.6 to 32.7 | 2.0 | 21.8 | 55.2 | 112.6 | 155.3 | 99.8 |
| 32.7 to 34.7 | 2.0 | 22.6 | 52.5 | 101.1 | 155.4 | 93.5 |
| 34.7 to 36.8 | 2.3 | 23.5 | 60.6 | 110.0 | 172.9 | 100.5 |
| 36.8 to 38.8 | 1.9 | 19.2 | 51.9 | 95.1 | 139.7 | 81.6 |
| 38.8 to 40.9 | 1.6 | 15.1 | 39.8 | 73.0 | 111.0 | 62.3 |
| 40.9 to 42.9 | 1.8 | 15.3 | 42.1 | 73.1 | 111.3 | 61.8 |
| 42.9 to 44.9 | 2.0 | 15.1 | 42.1 | 71.9 | 114.3 | 61.1 |
| 44.9 to 47.0 | 2.1 | 12.9 | 37.1 | 63.0 | 92.5 | 50.9 |
| 47.0 to 49.0 | 2.1 | 13.1 | 31.4 | 57.3 | 87.3 | 46.1 |
| 49.0 to 51.1 | 2.0 | 11.7 | 31.8 | 57.3 | 83.6 | 44.4 |
| 51.1 to 53.1 | 1.5 | 7.3 | 20.8 | 33.2 | 53.2 | 27.3 |
| 53.1 to 55.2 | 2.5 | 11.7 | 30.1 | 51.0 | 79.9 | 40.8 |
| 55.2 to 57.2 | 2.1 | 11.2 | 30.6 | 57.5 | 76.0 | 40.6 |
| 57.2 to 59.2 | 2.0 | 10.2 | 25.4 | 43.7 | 67.1 | 34.1 |
| 59.2 to 61.3 | 1.6 | 7.1 | 18.6 | 33.5 | 51.3 | 25.5 |
| 61.3 to 63.3 | 0.3 | 1.2 | 3.2 | 5.7 | 8.9 | 4.3 |
| 63.3 to 65.4 | 0.8 | 5.2 | 14.7 | 24.1 | 33.0 | 17.2 |
| 65.4 to 67.4 | 0.7 | 4.1 | 10.2 | 17.4 | 27.8 | 13.2 |
| 67.4 to 69.4 | 1.8 | 7.3 | 22.0 | 40.1 | 53.4 | 27.6 |
| 69.4 to 71.5 | 1.9 | 8.3 | 24.0 | 39.5 | 59.5 | 29.5 |
| 71.5 to 73.5 | 0.7 | 3.3 | 8.1 | 15.0 | 23.6 | 11.0 |
| 73.5 to 75.6 | 0.8 | 3.6 | 9.3 | 16.4 | 27.1 | 12.3 |
| 75.6 to 77.6 | 1.0 | 3.5 | 10.3 | 15.9 | 27.0 | 12.3 |
| 77.6 to 79.7 | 0.4 | 1.3 | 4.0 | 7.7 | 10.8 | 5.2 |

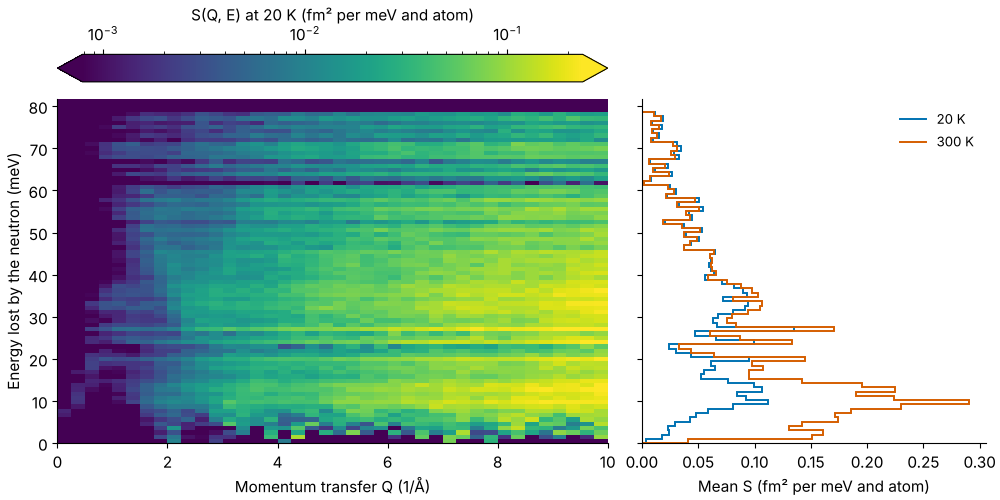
The coherent one-phonon scattering by a powder of F3 at 20 K (left, on a logarithmic scale), and its mean over Q from 2 to 10 1/Å at two temperatures (right). The speckle comes from sampling 100 vectors in each shell of Q.

These are the peaks of the mean spectrum at 20 K. A peak is a bin, 1.02 meV wide, that stands over three combined standard errors above the dip between it and any higher one. The search starts after the first bin that lies wholly above 0.1 THz, and at most the ten highest are listed.

| Energy (meV) | THz | S (fm² per meV and atom) | Standard error of S over ten batches of directions |
| --- | --- | --- | --- |
| 9.7 | 2.35 | 0.1117 | ±0.0026 |
| 12.8 | 3.09 | 0.1065 | ±0.0034 |
| 19.9 | 4.82 | 0.0949 | ±0.0024 |
| 24.0 | 5.80 | 0.0994 | ±0.0039 |
| 27.1 | 6.54 | 0.1349 | ±0.0013 |
| 33.2 | 8.03 | 0.0938 | ±0.0025 |
| 35.2 | 8.52 | 0.0935 | ±0.0025 |
| 45.4 | 10.99 | 0.0650 | ±0.0008 |
| 50.6 | 12.22 | 0.0534 | ±0.0013 |
| 55.7 | 13.46 | 0.0544 | ±0.0013 |

## Limits

The bars cover the sampling alone. Incoherent scattering, absorption, scattering by several phonons and the modes' widths are left out, as is which Q and E an instrument can reach. As relaxed in the potential, F3 has only the symmetry P1 within the tolerance used, so tensors' entries that DFT's C2 forbids, and small differences between its equal sites, shouldn't be trusted. This potential isn't exactly invariant under rotation, so that need not be a real distortion. No separate long-range electric term is added to the phonons, so the splitting of longitudinal from transverse optical modes is missing at Γ and rough near it.
